# Local structure and the atoms' vibrations: Y2Si3Se3F30, polymorph F2

The nominal charges in Y2Si3Se3F30 are Y +3, Si +4, Se +4 and F -1.

The phonons here are calculated in the learned interatomic potential that was used for the structure search.

Total scattering and X-ray absorption fine structure see distances between atoms, blurred by vibration. Neighbours tend to move together, so the blur is less than their separate motions would give. For two atoms joined by the unit vector d, the mean square relative displacement is σ² = d·U₁·d + d·U₂·d − 2⟨(d·u₁)(d·u₂)⟩, where U is an atom's own mean square displacement and the last term is summed over all the phonons with their phases.

Polymorph F2's values are those of ordering F2-1 (P1, 38 atoms) alone. It stands for 100% of the weight at 300 K, which is its own and that of any other orderings that weren't calculated and are assigned to it. It is periodic, so disorder among the sites isn't included.

## Polymorph F2

The phonons are the learned potential's, from a supercell of 2850 atoms and a mesh of 10×8×6 wave vectors. Distances are those of its static structure, with no thermal expansion.

### Near contacts

Each row is a set of contacts that symmetry makes equal, in the first shell of its two elements. Two elements are listed if their shortest distance is within 1.25 times the larger of their nearest-neighbour distances. A shell ends at the widest gap in their distances that begins within 1.35 times the shortest. σ² is in Å². The last column is the share of the two atoms' separate motion at 300 K that their moving together removes.

| Pair | Length (Å) | In the primitive cell | σ² at 20 K | σ² at 100 K | σ² at 200 K | σ² at 300 K | σ² at 450 K | σ² at 600 K | Correlation |
| --- | --- | --- | --- | --- | --- | --- | --- | --- | --- |
| Si–F | 1.545 | 1 | 0.0015 | 0.0015 | 0.0015 | 0.0015 | 0.0016 | 0.0018 | 98% |
| Si–F | 1.548 | 1 | 0.0015 | 0.0015 | 0.0015 | 0.0015 | 0.0016 | 0.0018 | 98% |
| Si–F | 1.557 | 1 | 0.0015 | 0.0015 | 0.0016 | 0.0016 | 0.0017 | 0.0019 | 97% |
| Si–F | 1.560 | 1 | 0.0015 | 0.0015 | 0.0016 | 0.0016 | 0.0017 | 0.0019 | 98% |
| Si–F | 1.648 | 1 | 0.0020 | 0.0020 | 0.0021 | 0.0022 | 0.0026 | 0.0031 | 95% |
| Si–F | 1.649 | 1 | 0.0020 | 0.0020 | 0.0021 | 0.0023 | 0.0026 | 0.0031 | 94% |
| Si–F | 1.675 | 1 | 0.0022 | 0.0022 | 0.0022 | 0.0024 | 0.0029 | 0.0034 | 90% |
| Si–F | 1.684 | 1 | 0.0022 | 0.0022 | 0.0023 | 0.0025 | 0.0030 | 0.0036 | 89% |
| Si–F | 1.684 | 1 | 0.0022 | 0.0022 | 0.0023 | 0.0025 | 0.0029 | 0.0035 | 84% |
| Si–F | 1.686 | 1 | 0.0022 | 0.0022 | 0.0023 | 0.0026 | 0.0031 | 0.0037 | 93% |
| Si–F | 1.686 | 1 | 0.0022 | 0.0023 | 0.0023 | 0.0025 | 0.0030 | 0.0036 | 89% |
| Si–F | 1.689 | 1 | 0.0022 | 0.0023 | 0.0023 | 0.0026 | 0.0030 | 0.0037 | 89% |
| Si–F | 1.690 | 1 | 0.0023 | 0.0023 | 0.0024 | 0.0026 | 0.0031 | 0.0037 | 85% |
| Si–F | 1.693 | 1 | 0.0023 | 0.0023 | 0.0024 | 0.0027 | 0.0032 | 0.0039 | 93% |
| Si–F | 1.706 | 1 | 0.0024 | 0.0024 | 0.0025 | 0.0028 | 0.0034 | 0.0041 | 83% |
| Si–F | 1.710 | 1 | 0.0024 | 0.0024 | 0.0025 | 0.0028 | 0.0034 | 0.0041 | 84% |
| Se–F | 1.668 | 1 | 0.0015 | 0.0015 | 0.0015 | 0.0015 | 0.0018 | 0.0020 | 97% |
| Se–F | 1.668 | 1 | 0.0015 | 0.0015 | 0.0015 | 0.0015 | 0.0018 | 0.0020 | 98% |
| Se–F | 1.678 | 1 | 0.0015 | 0.0015 | 0.0015 | 0.0016 | 0.0018 | 0.0021 | 97% |
| Se–F | 1.681 | 1 | 0.0015 | 0.0015 | 0.0015 | 0.0016 | 0.0019 | 0.0022 | 97% |
| Se–F | 1.690 | 1 | 0.0015 | 0.0015 | 0.0016 | 0.0017 | 0.0019 | 0.0022 | 97% |
| Se–F | 1.691 | 1 | 0.0015 | 0.0016 | 0.0016 | 0.0017 | 0.0019 | 0.0023 | 97% |
| Se–F | 1.711 | 1 | 0.0016 | 0.0016 | 0.0017 | 0.0018 | 0.0021 | 0.0025 | 96% |
| Se–F | 1.726 | 1 | 0.0017 | 0.0017 | 0.0018 | 0.0019 | 0.0022 | 0.0027 | 96% |
| Se–F | 1.731 | 1 | 0.0017 | 0.0017 | 0.0018 | 0.0020 | 0.0024 | 0.0028 | 95% |
| Se–F | 1.975 | 1 | 0.0030 | 0.0032 | 0.0039 | 0.0049 | 0.0067 | 0.0086 | 89% |
| Se–F | 1.984 | 1 | 0.0032 | 0.0036 | 0.0045 | 0.0059 | 0.0081 | 0.0105 | 86% |
| Se–F | 2.014 | 1 | 0.0032 | 0.0034 | 0.0043 | 0.0055 | 0.0075 | 0.0097 | 89% |
| Y–F | 2.157 | 1 | 0.0027 | 0.0028 | 0.0032 | 0.0040 | 0.0053 | 0.0067 | 79% |
| Y–F | 2.203 | 1 | 0.0029 | 0.0032 | 0.0039 | 0.0050 | 0.0068 | 0.0087 | 84% |
| Y–F | 2.226 | 1 | 0.0033 | 0.0035 | 0.0043 | 0.0055 | 0.0076 | 0.0099 | 81% |
| Y–F | 2.234 | 1 | 0.0032 | 0.0034 | 0.0043 | 0.0055 | 0.0076 | 0.0099 | 70% |
| Y–F | 2.250 | 1 | 0.0034 | 0.0037 | 0.0047 | 0.0061 | 0.0086 | 0.0111 | 85% |
| Y–F | 2.259 | 1 | 0.0026 | 0.0029 | 0.0037 | 0.0048 | 0.0065 | 0.0084 | 66% |
| Y–F | 2.269 | 1 | 0.0028 | 0.0031 | 0.0041 | 0.0053 | 0.0073 | 0.0094 | 81% |
| Y–F | 2.270 | 1 | 0.0027 | 0.0030 | 0.0039 | 0.0051 | 0.0070 | 0.0090 | 64% |
| Y–F | 2.285 | 1 | 0.0030 | 0.0033 | 0.0043 | 0.0057 | 0.0079 | 0.0102 | 80% |
| Y–F | 2.307 | 1 | 0.0032 | 0.0036 | 0.0049 | 0.0064 | 0.0090 | 0.0117 | 73% |
| Y–F | 2.309 | 1 | 0.0031 | 0.0036 | 0.0049 | 0.0065 | 0.0091 | 0.0118 | 72% |
| Y–F | 2.356 | 1 | 0.0039 | 0.0045 | 0.0063 | 0.0086 | 0.0122 | 0.0160 | 76% |
| Y–F | 2.364 | 1 | 0.0046 | 0.0056 | 0.0083 | 0.0115 | 0.0166 | 0.0218 | 70% |
| Y–F | 2.373 | 1 | 0.0040 | 0.0047 | 0.0068 | 0.0093 | 0.0133 | 0.0173 | 75% |
| Y–F | 2.379 | 1 | 0.0039 | 0.0045 | 0.0063 | 0.0085 | 0.0121 | 0.0158 | 65% |
| Y–F | 2.406 | 1 | 0.0042 | 0.0051 | 0.0074 | 0.0102 | 0.0146 | 0.0192 | 58% |
| Y–F | 2.430 | 1 | 0.0054 | 0.0076 | 0.0121 | 0.0172 | 0.0251 | 0.0331 | 57% |
| Y–F | 2.734 | 1 | 0.0084 | 0.0206 | 0.0387 | 0.0572 | 0.0851 | 0.1132 | 19% |

Where a shell is narrow, a measurement sees its thermal σ² and the static variance of its lengths added together. By kind, and split at any gap of over 0.2 Å, these are:

| Pair | Contacts in the primitive cell | Mean length (Å) | Static variance (Å²) | Thermal σ² at 20 K (Å²) | At 300 K | Range of lengths (Å) | Range of σ² at 300 K |
| --- | --- | --- | --- | --- | --- | --- | --- |
| Si–F | 16 | 1.651 | 0.0035 | 0.0020 | 0.0023 | 1.545 to 1.710 | 0.0015 to 0.0028 |
| Se–F from 1.67 Å | 9 | 1.694 | 0.0005 | 0.0016 | 0.0017 | 1.668 to 1.731 | 0.0015 to 0.0020 |
| Se–F from 1.98 Å | 3 | 1.991 | 0.0003 | 0.0032 | 0.0054 | 1.975 to 2.014 | 0.0049 to 0.0059 |
| Y–F from 2.16 Å | 17 | 2.299 | 0.0055 | 0.0035 | 0.0074 | 2.157 to 2.430 | 0.0040 to 0.0172 |
| Y–F from 2.73 Å | 1 | 2.734 | 0.0000 | 0.0084 | 0.0572 | 2.734 to 2.734 | 0.0572 to 0.0572 |

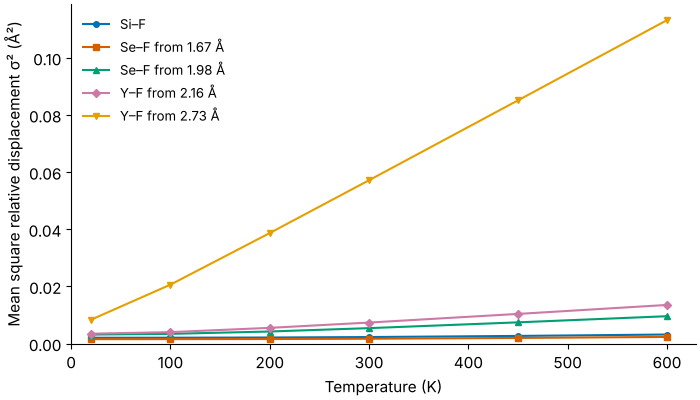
The mean σ² of each kind of near contact in F2. A stiff bond has a small value that rises slowly.

### Pair distribution

Every pair within 13.5 Å adds a Gaussian of variance σ² at its distance. With ρᵢⱼ(r) the pairs of two elements per Å and per atom, each counted from both of its atoms, ρ the atoms per Å³ and w an element's weight, G(r) = Σ wᵢ·wⱼ·ρᵢⱼ(r)/(⟨w⟩²·r) − 4πr·ρ. Here ρ = 1/14.418. For X-rays w is taken as the atomic number, and for neutrons it is the natural element's scattering length in pymatgen's table. At 300 K, in 1/Å²:

| r (Å) | X-rays | neutrons |
| --- | --- | --- |
| 1.20 | −1.05 | −1.05 |
| 1.30 | −1.13 | −1.13 |
| 1.40 | −1.22 | −1.22 |
| 1.50 | −0.86 | −0.89 |
| 1.60 | 0.33 | 0.08 |
| 1.70 | 4.72 | 3.41 |
| 1.80 | −0.99 | −1.11 |
| 1.90 | −1.27 | −1.37 |
| 2.00 | −0.95 | −1.17 |
| 2.10 | −0.96 | −1.25 |
| 2.20 | 0.68 | −0.09 |
| 2.30 | 2.21 | 2.10 |
| 2.40 | 2.02 | 3.40 |
| 2.50 | 0.49 | 1.74 |
| 2.60 | −0.57 | 0.37 |
| 2.70 | −0.81 | 0.08 |
| 2.80 | −0.83 | 0.14 |
| 2.90 | −1.03 | −0.14 |
| 3.00 | −1.31 | −0.57 |
| 3.10 | −1.54 | −0.94 |
| 3.20 | −1.55 | −1.15 |
| 3.30 | −0.96 | −0.81 |
| 3.40 | −1.02 | −0.69 |
| 3.50 | −1.19 | −0.95 |
| 3.60 | −0.14 | −0.56 |
| 3.70 | 1.09 | −0.04 |
| 3.80 | 1.70 | 0.11 |
| 3.90 | 1.86 | 0.08 |
| 4.00 | 0.78 | −0.14 |
| 4.10 | 0.26 | −0.07 |
| 4.20 | 0.40 | 0.14 |
| 4.30 | 0.67 | 0.31 |
| 4.40 | 0.81 | 0.48 |
| 4.50 | 0.75 | 0.67 |
| 4.60 | 0.78 | 0.87 |
| 4.70 | 0.56 | 0.80 |
| 4.80 | 0.06 | 0.55 |
| 4.90 | −0.30 | 0.43 |
| 5.00 | −0.48 | 0.35 |
| 5.10 | −0.55 | 0.15 |
| 5.20 | −0.61 | −0.13 |
| 5.30 | −0.73 | −0.36 |
| 5.40 | −0.57 | −0.38 |
| 5.50 | −0.14 | −0.28 |
| 5.60 | 0.24 | −0.17 |
| 5.70 | 0.04 | −0.27 |
| 5.80 | −0.23 | −0.42 |
| 5.90 | −0.09 | −0.30 |
| 6.00 | 0.10 | −0.10 |
| 6.10 | 0.21 | 0.03 |
| 6.20 | 0.27 | 0.15 |
| 6.30 | 0.09 | 0.18 |
| 6.40 | −0.09 | 0.12 |
| 6.50 | −0.01 | 0.16 |
| 6.60 | 0.18 | 0.32 |
| 6.70 | 0.31 | 0.43 |
| 6.80 | 0.31 | 0.34 |
| 6.90 | 0.27 | 0.17 |
| 7.00 | 0.11 | 0.00 |
| 7.10 | −0.17 | −0.14 |
| 7.20 | −0.30 | −0.20 |
| 7.30 | −0.35 | −0.22 |
| 7.40 | −0.32 | −0.20 |
| 7.50 | −0.01 | −0.09 |
| 7.60 | 0.48 | 0.09 |
| 7.70 | 0.22 | −0.01 |
| 7.80 | −0.28 | −0.24 |
| 7.90 | −0.36 | −0.29 |
| 8.00 | −0.16 | −0.23 |

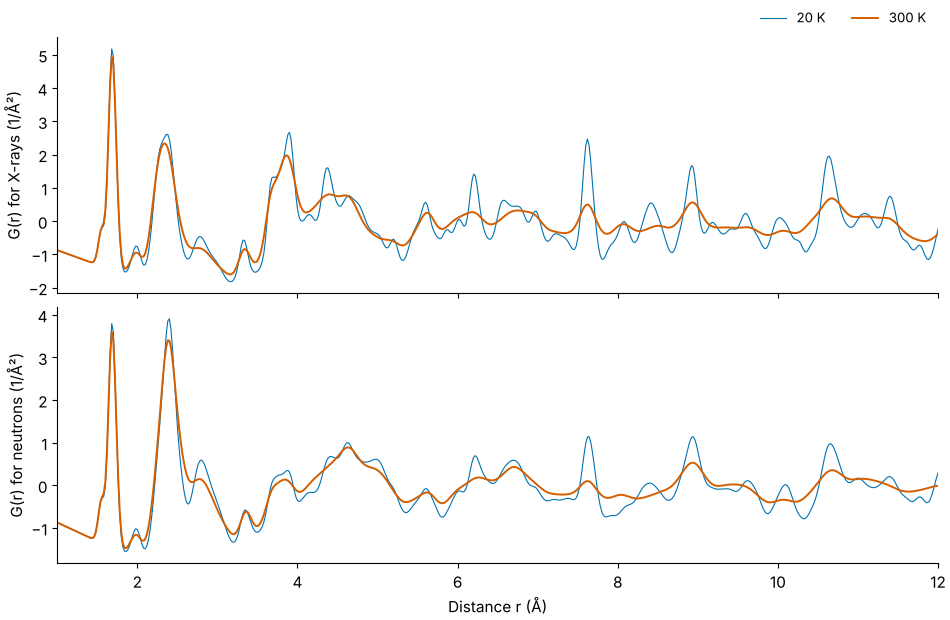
The reduced pair distribution function of F2 at 20 and 300 K, weighted for X-rays and for neutrons. The peaks' widths come from harmonic vibration alone, with no instrument's blur.

### Kinetic energies and isotopes

An atom's kinetic energy K is half of its share of every mode's energy, and its mean force constant is its mass times its mean square angular frequency. K exceeds the classical 3kT/2 by an amount that, when hot, goes as the force constant over the mass, so among one element's sites the stiffest draws the heavy isotopes most. Modes too soft to count elsewhere are given their classical energy here. For a nominal isotope one unit heavier than the element's mean mass m, whether or not it has one, ln β = (K/kT − 3/2)/(m + 1), to first order in the mass. For the first site below at 300 K that is (45.897/25.852 − 1.5)/(19.00 + 1) = 13.77×10⁻³. Between two phases at equilibrium the difference of their 1000 ln β is the vibrational part of the fractionation, per thousand. In the heaviest elements the nucleus's size matters more.

| Element | Atoms | Nearest neighbour (Å) | K at 20 K (meV) | K at 300 K | K at 600 K | Force constant (N/m) | 1000 ln β at 300 K | At 600 K |
| --- | --- | --- | --- | --- | --- | --- | --- | --- |
| F | 1 | 1.975 | 27.299 | 45.897 | 81.262 | 113 | 13.77 | 3.58 |
| F | 1 | 1.689 | 35.099 | 50.801 | 84.050 | 202 | 23.26 | 6.28 |
| F | 1 | 1.726 | 28.747 | 48.897 | 83.085 | 172 | 19.57 | 5.35 |
| F | 1 | 1.686 | 35.592 | 51.147 | 84.252 | 208 | 23.92 | 6.48 |
| F | 1 | 1.557 | 34.022 | 52.763 | 85.664 | 261 | 27.05 | 7.84 |
| F | 1 | 1.686 | 34.306 | 50.397 | 83.831 | 195 | 22.47 | 6.07 |
| F | 1 | 1.668 | 33.818 | 51.648 | 84.718 | 225 | 24.89 | 6.93 |
| F | 1 | 1.684 | 35.235 | 50.886 | 84.103 | 203 | 23.42 | 6.33 |
| F | 1 | 1.668 | 33.051 | 51.496 | 84.645 | 223 | 24.60 | 6.86 |
| F | 1 | 1.690 | 32.280 | 50.673 | 84.121 | 206 | 23.01 | 6.35 |
| F | 1 | 1.648 | 33.846 | 50.618 | 84.024 | 202 | 22.90 | 6.26 |
| F | 1 | 1.545 | 31.238 | 52.512 | 85.645 | 262 | 26.57 | 7.82 |
| F | 1 | 2.014 | 25.641 | 45.247 | 80.921 | 103 | 12.51 | 3.25 |
| F | 1 | 1.690 | 34.019 | 50.384 | 83.838 | 195 | 22.45 | 6.08 |
| F | 1 | 1.548 | 32.172 | 52.527 | 85.623 | 261 | 26.59 | 7.80 |
| F | 1 | 1.678 | 32.640 | 51.119 | 84.408 | 215 | 23.87 | 6.63 |
| F | 1 | 1.681 | 33.408 | 51.289 | 84.476 | 217 | 24.20 | 6.69 |
| F | 1 | 2.157 | 28.072 | 46.178 | 81.415 | 118 | 14.31 | 3.73 |
| F | 1 | 1.691 | 32.731 | 50.825 | 84.197 | 208 | 23.30 | 6.42 |
| F | 1 | 1.711 | 29.540 | 49.508 | 83.454 | 184 | 20.76 | 5.70 |
| F | 1 | 1.675 | 34.958 | 50.829 | 84.091 | 203 | 23.31 | 6.32 |
| F | 1 | 1.706 | 34.020 | 50.203 | 83.703 | 190 | 22.10 | 5.94 |
| F | 1 | 1.684 | 34.099 | 50.450 | 83.883 | 197 | 22.58 | 6.12 |
| F | 1 | 1.710 | 33.126 | 49.594 | 83.353 | 179 | 20.92 | 5.61 |
| F | 1 | 2.203 | 29.083 | 46.767 | 81.735 | 128 | 15.45 | 4.04 |
| F | 1 | 1.693 | 35.181 | 50.699 | 83.975 | 199 | 23.06 | 6.21 |
| F | 1 | 1.984 | 25.221 | 45.027 | 80.804 | 99 | 12.09 | 3.14 |
| F | 1 | 1.731 | 28.752 | 48.770 | 83.001 | 170 | 19.33 | 5.27 |
| F | 1 | 1.649 | 33.663 | 50.540 | 83.984 | 201 | 22.75 | 6.22 |
| F | 1 | 1.560 | 32.102 | 52.127 | 85.301 | 249 | 25.82 | 7.49 |
| Si | 1 | 1.649 | 54.352 | 64.018 | 91.848 | 669 | 33.57 | 9.50 |
| Si | 1 | 1.648 | 54.040 | 63.783 | 91.697 | 661 | 33.26 | 9.40 |
| Si | 1 | 1.545 | 57.852 | 70.613 | 96.934 | 943 | 42.34 | 12.89 |
| Se | 1 | 1.668 | 24.552 | 47.336 | 82.283 | 616 | 4.14 | 1.14 |
| Se | 1 | 1.681 | 24.588 | 47.247 | 82.219 | 606 | 4.10 | 1.13 |
| Se | 1 | 1.668 | 24.407 | 47.501 | 82.398 | 632 | 4.22 | 1.17 |
| Y | 1 | 2.157 | 18.831 | 42.506 | 79.483 | 275 | 1.60 | 0.41 |
| Y | 1 | 2.226 | 18.011 | 42.157 | 79.296 | 248 | 1.45 | 0.37 |

## Limits

As a test, six supercells were drawn from the harmonic phonons' own distribution of displacements, with zero-point motion. This is the rms force that the harmonic constants miss in them, as a share of the whole, at the first of 100, 300 and 600 K where it passes 40%. The test's supercell is smaller than the phonons', and has harmonic constants of its own. A large share need not shift an element's mean frequency much.

| T (K) | All atoms of F2 | F | Si | Se | Y |
| --- | --- | --- | --- | --- | --- |
| 300 | 49% | 54% | 36% | 43% | 30% |

The motion is harmonic, so the peaks are symmetric. These values have no error bar of their own. With the force constants interpolated between the supercell's own wave vectors, F2 has imaginary modes down to 0.39i THz, which are left out of any sum that meets them. At q = (0, 0, 1/2) in the conventional cell's reciprocal axes, interpolation gives 0.39i THz, and a supercell that holds that wave vector gives 0.30 THz. So that mode is an artefact of the interpolation. False softness tends to overstate the atoms' thermal motion, and makes other values that hang on the lowest modes less sure. In F2 49% of the rms force at 300 K isn't harmonic, so its values at that temperature and above are rough. No separate long-range electric term is added to the phonons, so the splitting of longitudinal from transverse optical modes is missing at Γ and rough near it.
